# Absorption with the atoms in motion: YbVPSe2NO13, polymorph F3

The nominal charges in YbVPSe2NO13 are Yb +3, V +5, P +5, Se +4, N +5 and O -2.

## Absorption with the atoms in motion, of YbVPSe2NO13 in polymorph F3

Structure: F3-1 (P1), 38 atoms; these results are for that ordering alone
Spins: collinear, with opposed sublattices (Yb↑, Yb↓), held fully ordered at every temperature; U − J: Yb 5.1 eV, from the calculation of the Hubbard U

Displacing a supercell's atoms lets light drive transitions that the static crystal forbids, by momentum or by symmetry, and it shifts and smears the allowed ones. So the independent-particle spectrum of the main supercell of 76 atoms, from the calculation of the gap against temperature, is compared at rest and as displaced for 300 K. Each is VASP's, in r²SCAN+rVV10+U at the held density, on a 3×3×3 mesh of 14 distinct wave vectors, with Gaussians of 0.1 eV. It is used up to 5.89 eV, within which the empty bands cover every transition. The density comes from one wave vector and the mesh need not have the crystal's symmetry, so directions that should be alike can differ a little.

### At rest

The least gap on the mesh is 1.8942 eV. VASP printed these diagonal components:

```
  frequency dependent IMAGINARY DIELECTRIC FUNCTION (independent particle, no local field effects) density-density
     E(ev)      X         Y         Z
    1.000000    0.000000    0.000000    0.000000
    1.100000    0.000000    0.000000    0.000000
    1.200000    0.000000    0.000000    0.000000
    1.300000    0.000000    0.000000    0.000000
    1.400000    0.000000    0.000000    0.000000
    1.500000    0.000000    0.000000    0.000000
    1.600000    0.000008    0.000000    0.000001
    1.700000    0.001968    0.000001    0.000195
    1.800000    0.072828    0.000050    0.007540
    1.900000    0.412050    0.001440    0.051183
    2.000000    0.492465    0.012774    0.116881
    2.100000    0.355630    0.029051    0.149957
    2.200000    0.318177    0.035577    0.153560
    2.300000    0.832692    0.050765    0.175948
    2.400000    1.253587    0.068853    0.164107
    2.500000    1.570687    0.172794    0.309652
    2.600000    2.048830    0.324960    0.516871
    2.700000    2.060669    0.373068    0.671939
    2.800000    1.845836    0.500835    0.974854
    2.900000    1.759932    0.568681    1.242329
    3.000000    2.208383    0.575742    1.578689
    3.100000    2.307603    0.643198    1.573236
    3.200000    2.425647    0.780796    1.474346
    3.300000    2.090901    0.955243    1.445031
    3.400000    2.192228    1.126873    1.327432
    3.500000    2.907334    1.323662    1.524872
    3.600000    3.363457    1.630761    1.762253
    3.700000    2.575136    1.838247    1.729649
    3.800000    1.624965    1.644227    1.476614
    3.900000    1.450825    1.512399    1.171242
    4.000000    1.704084    1.931796    1.206801
    4.100000    1.823635    2.307805    1.347667
    4.200000    1.894268    2.291517    1.382483
    4.300000    1.849003    2.929835    1.407490
    4.400000    1.932319    3.655055    1.353935
    4.500000    1.943563    3.838154    1.240645
    4.600000    2.087599    3.793857    1.169523
    4.700000    3.054433    3.554286    1.157832
    4.800000    4.170841    3.503148    1.363966
    4.900000    3.827171    3.215878    1.552606
    5.000000    2.779085    2.573702    1.605835
    5.100000    2.601697    2.493765    1.966256
    5.200000    2.928267    2.944499    2.437055
    5.300000    2.785981    3.728170    2.860427
    5.400000    2.582800    3.493202    2.701032
    5.500000    2.791986    2.776445    2.377155
    5.600000    3.495267    2.791801    2.288610
    5.700000    4.679608    3.052945    2.131790
    5.800000    5.264367    3.743747    2.062196
```

### At 300 K, pattern 2, forward

The least gap on the mesh is 1.4567 eV. VASP printed these diagonal components:

```
  frequency dependent IMAGINARY DIELECTRIC FUNCTION (independent particle, no local field effects) density-density
     E(ev)      X         Y         Z
    1.000000    0.000000    0.000000    0.000000
    1.100000    0.000000    0.000000    0.000000
    1.200000    0.000006    0.000001    0.000002
    1.300000    0.000545    0.000055    0.000150
    1.400000    0.013336    0.000867    0.002368
    1.500000    0.144066    0.006412    0.017832
    1.600000    0.429678    0.020818    0.067655
    1.700000    0.428866    0.040234    0.117295
    1.800000    0.527204    0.054637    0.137519
    1.900000    0.523812    0.055045    0.154377
    2.000000    0.418538    0.057293    0.161271
    2.100000    0.580488    0.061525    0.178322
    2.200000    1.037964    0.087246    0.363780
    2.300000    1.337308    0.177336    0.631859
    2.400000    1.403990    0.356202    0.911869
    2.500000    1.991597    0.611816    1.113185
    2.600000    2.519988    0.768349    1.271225
    2.700000    2.238851    0.761161    1.316954
    2.800000    1.925403    0.782183    1.287940
    2.900000    1.615647    0.800011    1.198845
    3.000000    1.931147    0.810058    1.288811
    3.100000    2.277207    1.045484    1.543736
    3.200000    2.580227    1.286240    1.658984
    3.300000    2.485503    1.419909    1.474593
    3.400000    2.113752    1.506684    1.483975
    3.500000    1.881253    1.646758    1.650277
    3.600000    1.781498    1.767918    1.630656
    3.700000    1.789865    1.886312    1.421279
    3.800000    2.060956    2.201717    1.529463
    3.900000    2.343785    2.322061    1.627263
    4.000000    2.190912    2.337666    1.464762
    4.100000    1.921312    2.395967    1.331350
    4.200000    2.034540    2.513902    1.377002
    4.300000    2.196607    2.514438    1.441795
    4.400000    2.569580    2.715263    1.464363
    4.500000    2.807725    3.116292    1.452706
    4.600000    3.023049    3.224743    1.578469
    4.700000    3.217290    3.222949    1.984513
    4.800000    3.422423    3.226837    2.386848
    4.900000    3.567269    3.152246    2.434531
    5.000000    3.369487    3.203681    2.448851
    5.100000    3.303521    3.415367    2.527462
    5.200000    3.334207    3.609525    2.527247
    5.300000    3.419232    3.785308    2.474274
    5.400000    3.573354    3.485554    2.244519
    5.500000    3.509074    2.932897    2.084746
    5.600000    3.184791    2.391119    2.138699
    5.700000    2.957775    2.147659    2.230722
    5.800000    2.935544    2.136120    2.436277
```

### At 300 K, pattern 2, reversed

The least gap on the mesh is 1.8845 eV. VASP printed these diagonal components:

```
  frequency dependent IMAGINARY DIELECTRIC FUNCTION (independent particle, no local field effects) density-density
     E(ev)      X         Y         Z
    1.000000    0.000000    0.000000    0.000000
    1.100000    0.000000    0.000000    0.000000
    1.200000    0.000000    0.000000    0.000000
    1.300000    0.000000    0.000000    0.000000
    1.400000    0.000000    0.000000    0.000000
    1.500000    0.000000    0.000000    0.000000
    1.600000    0.000001    0.000001    0.000000
    1.700000    0.000083    0.000104    0.000073
    1.800000    0.002492    0.002532    0.002177
    1.900000    0.033469    0.011729    0.019999
    2.000000    0.271596    0.023051    0.093331
    2.100000    0.649169    0.047526    0.193479
    2.200000    0.636015    0.075734    0.197405
    2.300000    0.621115    0.100928    0.184802
    2.400000    1.214016    0.163002    0.235854
    2.500000    1.951327    0.239179    0.333721
    2.600000    1.731977    0.301680    0.516121
    2.700000    1.559541    0.431290    0.692151
    2.800000    1.846313    0.582829    0.817388
    2.900000    2.124606    0.739377    0.947494
    3.000000    2.153312    0.777866    1.088878
    3.100000    2.256649    0.997012    1.228406
    3.200000    2.918502    1.224877    1.400193
    3.300000    3.257478    1.466175    1.632943
    3.400000    2.976642    1.858848    1.667722
    3.500000    2.972776    2.339579    1.592791
    3.600000    2.959358    2.605990    1.445840
    3.700000    2.628504    2.708558    1.471001
    3.800000    2.180488    2.839490    1.513320
    3.900000    1.946422    3.081212    1.445690
    4.000000    2.178923    3.166476    1.485521
    4.100000    2.291356    3.212741    1.449217
    4.200000    2.302584    3.183737    1.542467
    4.300000    2.440552    3.007159    1.662124
    4.400000    2.685613    2.763840    1.742658
    4.500000    2.740395    2.678609    1.716681
    4.600000    2.901201    2.928669    1.821065
    4.700000    3.372051    3.115602    2.019360
    4.800000    3.822458    3.435823    1.922416
    4.900000    3.917244    3.727295    1.787377
    5.000000    3.859245    3.755600    1.973981
    5.100000    3.934622    3.622907    2.092054
    5.200000    4.011077    3.750612    2.197652
    5.300000    3.931408    3.908481    2.343107
    5.400000    3.794893    3.647239    2.381903
    5.500000    3.951284    3.257662    2.277209
    5.600000    4.066025    2.993558    2.228564
    5.700000    3.583351    2.594701    1.918969
    5.800000    3.097078    2.387434    1.810213
```

### The onset and the weight

VASP's data file has the same curves more finely. Averaged over the three directions, over steps of 0.02 eV, and over each pair of arrangements, they are:

```
E (eV), at rest, pattern 2
1.28 0.0000 0.0001
1.30 0.0000 0.0001
1.32 0.0000 0.0003
1.34 0.0000 0.0005
1.36 0.0000 0.0009
1.38 0.0000 0.0016
1.40 0.0000 0.0028
1.42 0.0000 0.0048
1.44 0.0000 0.0079
1.46 0.0000 0.0126
1.48 0.0000 0.0193
1.50 0.0000 0.0282
1.52 0.0000 0.0391
1.54 0.0000 0.0515
1.56 0.0000 0.0644
1.58 0.0000 0.0763
1.60 0.0000 0.0862
1.62 0.0000 0.0930
1.64 0.0000 0.0968
1.66 0.0001 0.0980
1.68 0.0003 0.0979
1.70 0.0008 0.0979
1.72 0.0018 0.0992
1.74 0.0040 0.1025
1.76 0.0081 0.1078
1.78 0.0154 0.1144
1.80 0.0271 0.1210
1.82 0.0443 0.1266
1.84 0.0673 0.1304
1.86 0.0951 0.1324
1.88 0.1253 0.1329
1.90 0.1546 0.1331
1.92 0.1793 0.1344
1.94 0.1969 0.1380
1.96 0.2066 0.1450
1.98 0.2092 0.1559
2.00 0.2072 0.1711
2.02 0.2028 0.1901
2.04 0.1976 0.2121
2.06 0.1920 0.2361
2.08 0.1856 0.2607
2.10 0.1782 0.2850
2.12 0.1701 0.3087
2.14 0.1629 0.3318
2.16 0.1587 0.3544
2.18 0.1601 0.3770
2.20 0.1698 0.3997
2.22 0.1894 0.4222
2.24 0.2196 0.4442
2.26 0.2593 0.4656
2.28 0.3053 0.4868
2.30 0.3529 0.5091
2.32 0.3968 0.5346
2.34 0.4329 0.5661
2.36 0.4598 0.6059
2.38 0.4792 0.6556
2.40 0.4957 0.7146
2.42 0.5149 0.7807
2.44 0.5419 0.8501
2.46 0.5796 0.9186
2.48 0.6279 0.9825
2.50 0.6847 1.0396
2.52 0.7462 1.0884
2.54 0.8082 1.1278
2.56 0.8670 1.1572
2.58 0.9193 1.1759
2.60 0.9629 1.1843
2.62 0.9960 1.1842
2.64 1.0181 1.1787
2.66 1.0298 1.1718
2.68 1.0341 1.1672
2.70 1.0354 1.1670
2.72 1.0390 1.1716
2.74 1.0488 1.1797
2.76 1.0655 1.1895
2.78 1.0864 1.1989
2.80 1.1069 1.2069
2.82 1.1232 1.2129
2.84 1.1351 1.2177
2.86 1.1462 1.2223
2.88 1.1630 1.2286
2.90 1.1912 1.2379
2.92 1.2336 1.2513
2.94 1.2881 1.2690
2.96 1.3482 1.2904
2.98 1.4058 1.3147
3.00 1.4533 1.3419
3.02 1.4861 1.3727
3.04 1.5036 1.4088
3.06 1.5092 1.4516
3.08 1.5087 1.5018
3.10 1.5083 1.5583
3.12 1.5127 1.6189
3.14 1.5232 1.6804
3.16 1.5376 1.7399
3.18 1.5514 1.7951
3.20 1.5597 1.8444
3.22 1.5591 1.8862
3.24 1.5493 1.9191
3.26 1.5327 1.9417
3.28 1.5137 1.9536
3.30 1.4975 1.9556
3.32 1.4876 1.9504
3.34 1.4866 1.9417
3.36 1.4958 1.9341
3.38 1.5163 1.9312
3.40 1.5497 1.9351
3.42 1.5977 1.9458
3.44 1.6608 1.9618
3.46 1.7380 1.9803
3.48 1.8257 1.9982
3.50 1.9186 2.0137
3.52 2.0102 2.0254
3.54 2.0945 2.0332
3.56 2.1657 2.0370
3.58 2.2191 2.0365
3.60 2.2506 2.0316
3.62 2.2573 2.0224
3.64 2.2381 2.0103
3.66 2.1940 1.9978
3.68 2.1285 1.9883
3.70 2.0470 1.9848
3.72 1.9555 1.9887
3.74 1.8593 2.0000
3.76 1.7627 2.0164
3.78 1.6693 2.0353
3.80 1.5826 2.0541
3.82 1.5063 2.0714
3.84 1.4446 2.0870
3.86 1.4014 2.1013
3.88 1.3794 2.1149
3.90 1.3795 2.1276
3.92 1.4004 2.1384
3.94 1.4392 2.1456
3.96 1.4912 2.1480
3.98 1.5513 2.1450
4.00 1.6141 2.1372
4.02 1.6744 2.1264
4.04 1.7281 2.1150
4.06 1.7720 2.1056
4.08 1.8045 2.1003
4.10 1.8258 2.1007
4.12 1.8375 2.1069
4.14 1.8425 2.1180
4.16 1.8446 2.1319
4.18 1.8479 2.1462
4.20 1.8567 2.1589
4.22 1.8748 2.1691
4.24 1.9050 2.1775
4.26 1.9477 2.1859
4.28 2.0014 2.1964
4.30 2.0622 2.2107
4.32 2.1251 2.2295
4.34 2.1849 2.2518
4.36 2.2375 2.2762
4.38 2.2806 2.3005
4.40 2.3131 2.3234
4.42 2.3350 2.3441
4.44 2.3471 2.3628
4.46 2.3506 2.3806
4.48 2.3477 2.3988
4.50 2.3407 2.4189
4.52 2.3330 2.4422
4.54 2.3276 2.4696
4.56 2.3275 2.5017
4.58 2.3348 2.5385
4.60 2.3509 2.5798
4.62 2.3768 2.6247
4.64 2.4129 2.6724
4.66 2.4599 2.7219
4.68 2.5187 2.7720
4.70 2.5896 2.8219
4.72 2.6719 2.8707
4.74 2.7627 2.9176
4.76 2.8556 2.9617
4.78 2.9419 3.0015
4.80 3.0109 3.0357
4.82 3.0525 3.0629
4.84 3.0592 3.0822
4.86 3.0278 3.0936
4.88 2.9605 3.0980
4.90 2.8640 3.0975
4.92 2.7487 3.0947
4.94 2.6261 3.0921
4.96 2.5077 3.0920
4.98 2.4034 3.0953
5.00 2.3213 3.1020
5.02 2.2673 3.1110
5.04 2.2448 3.1210
5.06 2.2542 3.1309
5.08 2.2929 3.1401
5.10 2.3549 3.1494
5.12 2.4323 3.1602
5.14 2.5173 3.1740
5.16 2.6037 3.1919
5.18 2.6880 3.2138
5.20 2.7699 3.2384
5.22 2.8502 3.2632
5.24 2.9295 3.2852
5.26 3.0056 3.3016
5.28 3.0731 3.3102
5.30 3.1232 3.3097
5.32 3.1465 3.3000
5.34 3.1364 3.2817
5.36 3.0913 3.2558
5.38 3.0171 3.2239
5.40 2.9255 3.1878
5.42 2.8318 3.1492
5.44 2.7500 3.1100
5.46 2.6904 3.0718
5.48 2.6572 3.0358
5.50 2.6499 3.0023
5.52 2.6644 2.9710
5.54 2.6958 2.9405
5.56 2.7403 2.9089
5.58 2.7951 2.8739
5.60 2.8591 2.8334
5.62 2.9315 2.7866
5.64 3.0118 2.7343
5.66 3.0990 2.6787
5.68 3.1918 2.6235
5.70 3.2882 2.5727
5.72 3.3851 2.5300
5.74 3.4784 2.4978
5.76 3.5633 2.4772
5.78 3.6348 2.4676
5.80 3.6889 2.4676
5.82 3.7235 2.4745
5.84 3.7391 2.4858
5.86 3.7382 2.4987
```

Each is summed from zero, a row standing for 0.01 eV on either side, and the table gives the photon energy by which the area reaches each value. Areas are used since the mesh leaves spikes in the curve itself.

| Area under ε₂ from zero (eV) | Reached at rest by (eV) | At 300 K, pattern 2 (eV) | Shift (meV) |
| --- | --- | --- | --- |
| 0.01 | 1.904 | 1.632 | −272 |
| 0.03 | 2.006 | 1.822 | −184 |
| 0.1 | 2.328 | 2.170 | −158 |
| 0.3 | 2.627 | 2.495 | −132 |
| 1 | 3.180 | 3.068 | −112 |
| 3 | 4.318 | 4.080 | −238 |

The area in each window, in eV, shows how the motion changes the absorption there.

| Window (eV) | At rest | At 300 K |
| --- | --- | --- |
| 1.0 to 1.5 | 0.0000 | 0.0013 |
| 1.5 to 2.0 | 0.0288 | 0.0535 |
| 2.0 to 2.5 | 0.1616 | 0.2500 |
| 2.5 to 3.0 | 0.5373 | 0.5997 |
| 3.0 to 3.5 | 0.7779 | 0.8977 |
| 3.5 to 4.0 | 0.9039 | 1.0283 |
| 4.0 to 4.5 | 1.0065 | 1.1059 |
| 4.5 to 5.0 | 1.3171 | 1.4300 |
| 5.0 to 5.5 | 1.3628 | 1.5954 |

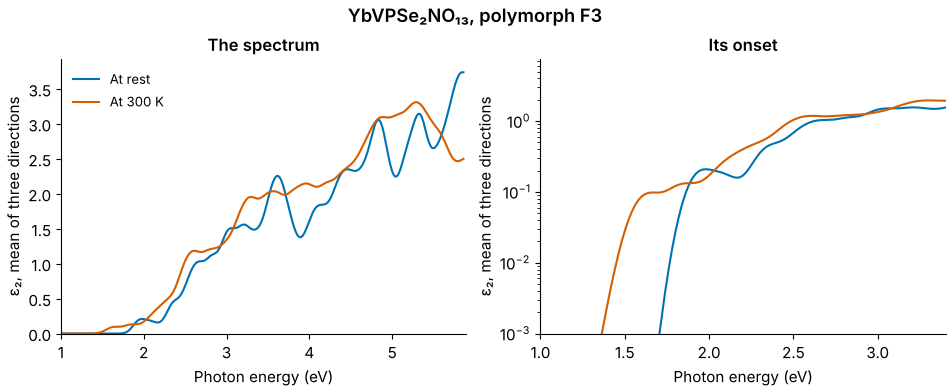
The imaginary part of the permittivity in a supercell of 76 atoms, at rest and displaced as at 300 K, on a linear and a logarithmic scale. Both curves have the same Gaussian smearing of 0.1 eV.

### Limits

The mesh's least gap at rest is 1.89 eV, against 1.89 eV at the wave vectors where the gap's shift is followed. A mesh this coarse can leave false peaks in either curve, and no finer one was tried.

The smallest areas can follow the smearing's tail and each arrangement's outermost levels, whose least gaps on the mesh are 1.46 and 1.88 eV. Those depend on the supercell's size, so these shifts aren't the gap's.

Electrons and holes don't interact, the gap is that of r²SCAN+rVV10+U, and spin–orbit coupling, thermal expansion and polar waves longer than the supercell are left out.

Only one pair of arrangements was calculated, so there are no error bars.

The displacements are those of PET-MAD's harmonic phonons, and DFT's restoring work on them is 1.20 times the harmonic one.

### Wall time and hardware

VASP, r²SCAN+rVV10+U with spin, self-consistent density and optical spectrum of a supercell of 76 atoms: a median of 114.5 min of wall time each (100 to 192 over 4 runs, to the nearest minute), on 60 virtual x86-64 CPUs of shared hosts, with one rank on each or on every other one
